# Bound pairs of defects: Ba12Mg7Be2As6Cl24, polymorph F1

The nominal charges in Ba12Mg7Be2As6Cl24 are Ba +2, Mg +2, Be +2, As -3 and Cl -1.

Defects of opposite charge attract, and two antisites that undo each other can sit side by side. So the cheapest neutral exchanges or pairs of vacancies were put in one cell and relaxed, the first on its chosen site and the second on the nearest site of its kind. A vacancy near its own interstitial wasn't tried. Such a pair may heal, but where it doesn't it can be much cheaper than the two apart. Such a cell is neutral, but its dipole still meets its images. That is taken away as for two point charges, of the size that the two have when apart, in the static permittivity, and half of it joins the error bar, taken at their nominal charges if those are larger.

The supercell of 102 atoms, the settings of VASP's r²SCAN+rVV10, the formation energy and the crystal's chemical potentials are those of the native point defects. There the perfect cell's energy was −1379.6292 eV, and HSE06's band edges gave E_v = 1.866 eV and a gap of 2.61 eV.

## The Be-on-Mg antisite with the Mg-on-Be antisite

The two sites are 2.82 Å apart in the perfect crystal. VASP printed this energy after each step of the relaxation, in eV, and then these last iterations.

```
   1 F= -.13765677E+04 E0= -.13765677E+04  d E =-.223763E-27
   1 F= -.13775915E+04 E0= -.13775915E+04  d E =-.137759E+04
   2 F= -.13781986E+04 E0= -.13781986E+04  d E =-.137820E+04
   3 F= -.13782747E+04 E0= -.13782747E+04  d E =-.137827E+04
   4 F= -.13783464E+04 E0= -.13783464E+04  d E =-.137835E+04
   5 F= -.13783793E+04 E0= -.13783793E+04  d E =-.137838E+04
   6 F= -.13784133E+04 E0= -.13784133E+04  d E =-.137841E+04
   7 F= -.13784384E+04 E0= -.13784384E+04  d E =-.137844E+04
   8 F= -.13785069E+04 E0= -.13785069E+04  d E =-.137851E+04
   9 F= -.13785265E+04 E0= -.13785265E+04  d E =-.137853E+04
  10 F= -.13785389E+04 E0= -.13785389E+04  d E =-.137854E+04
  11 F= -.13785815E+04 E0= -.13785815E+04  d E =-.137858E+04
  12 F= -.13785953E+04 E0= -.13785953E+04  d E =-.137860E+04
  13 F= -.13786030E+04 E0= -.13786030E+04  d E =-.137860E+04
  14 F= -.13786090E+04 E0= -.13786090E+04  d E =-.137861E+04
  15 F= -.13786101E+04 E0= -.13786101E+04  d E =-.137861E+04
  16 F= -.13786114E+04 E0= -.13786114E+04  d E =-.137861E+04
  17 F= -.13786123E+04 E0= -.13786123E+04  d E =-.137861E+04
   1 F= -.13786129E+04 E0= -.13786129E+04  d E =-.172905E-42

       N       E                     dE             d eps       ncg     rms          rms(c)
DAV:   1    -0.137867832621E+04   -0.13787E+04   -0.16064E+00   736   0.194E+00    0.290E+00
DAV:   2    -0.137863240997E+04    0.45916E-01   -0.15762E-01   712   0.705E-01    0.862E-01
DAV:   3    -0.137861325765E+04    0.19152E-01   -0.67024E-02   768   0.440E-01    0.287E-01
DAV:   4    -0.137861294506E+04    0.31260E-03   -0.25881E-02   736   0.266E-01    0.294E-01
DAV:   5    -0.137861306788E+04   -0.12282E-03   -0.27447E-03   696   0.737E-02    0.216E-01
DAV:   6    -0.137861291634E+04    0.15154E-03   -0.26141E-04   384   0.286E-02
   1 F= -.13786129E+04 E0= -.13786129E+04  d E =-.172905E-42

  free  energy   TOTEN  =     -1378.61291634 eV
  energy  without entropy=    -1378.61291634  energy(sigma->0) =    -1378.61291634
```

With the other k-point the same atoms gave this.

```
   1 F= -.13784807E+04 E0= -.13784807E+04  d E =-.683784E-23
```

Among the native defects, the two relaxed states gave these values.

| State | E_defect − E_perfect (eV) | Far atoms' constant (V) | E_corr (eV) | E_f against the pure elements, at E_F = 0 (eV) |
|---|---|---|---|---|
| Be-on-Mg antisite at 0 | 0.806 | 0.000 | 0.000 | 1.11 |
| Mg-on-Be antisite at 0 | 0.187 | 0.000 | 0.000 | −0.12 |

The pair's cell lies −1378.6129 − (−1379.6292) = 1.016 eV from the perfect one, and its largest force ended at 0.024 eV/Å. The relaxation and the second sampling of k took 41 min of wall time on 16 CPU cores. Far apart the two are cheapest at charges 0 and 0, where they cost (0.806) + (0.000) + (0.187) + (0.000) = 0.994 eV, counting each one's difference and its correction. Their binding energy is 0.994 − (1.016) = −0.02 ± 0.01 eV, where a positive value means that they attract. The error bar covers the k-points, the corrections and the three relaxations, and leaves out strain between images and the functional. An exchange adds and removes nothing, so the pair costs 1.02 eV under any conditions.

## The Ba-on-Mg antisite with the Mg-on-Ba antisite

The two sites are 3.77 Å apart in the perfect crystal. VASP printed this energy after each step of the relaxation, in eV, and then these last iterations.

```
   1 F= -.13717321E+04 E0= -.13717321E+04  d E =-.360433E-22
   1 F= -.13740967E+04 E0= -.13740967E+04  d E =-.137410E+04
   2 F= -.13757793E+04 E0= -.13757793E+04  d E =-.137578E+04
   3 F= -.13770741E+04 E0= -.13770741E+04  d E =-.137707E+04
   4 F= -.13779088E+04 E0= -.13779088E+04  d E =-.137791E+04
   5 F= -.13782542E+04 E0= -.13782542E+04  d E =-.137825E+04
   6 F= -.13783699E+04 E0= -.13783699E+04  d E =-.137837E+04
   7 F= -.13785103E+04 E0= -.13785103E+04  d E =-.137851E+04
   8 F= -.13785787E+04 E0= -.13785787E+04  d E =-.137858E+04
   9 F= -.13786165E+04 E0= -.13786165E+04  d E =-.137862E+04
  10 F= -.13786474E+04 E0= -.13786474E+04  d E =-.137865E+04
  11 F= -.13786563E+04 E0= -.13786563E+04  d E =-.137866E+04
  12 F= -.13786624E+04 E0= -.13786624E+04  d E =-.137866E+04
  13 F= -.13786653E+04 E0= -.13786653E+04  d E =-.137867E+04
  14 F= -.13786683E+04 E0= -.13786683E+04  d E =-.137867E+04
  15 F= -.13786704E+04 E0= -.13786704E+04  d E =-.137867E+04
  16 F= -.13786717E+04 E0= -.13786717E+04  d E =-.137867E+04
   1 F= -.13786732E+04 E0= -.13786732E+04  d E =-.485915E-13

       N       E                     dE             d eps       ncg     rms          rms(c)
...
DAV:   3    -0.137867387712E+04    0.12709E+00   -0.47284E-01   736   0.112E+00    0.840E-01
DAV:   4    -0.137867400636E+04   -0.12924E-03   -0.15957E-01   752   0.647E-01    0.782E-01
DAV:   5    -0.137867472461E+04   -0.71825E-03   -0.16514E-02   736   0.183E-01    0.532E-01
DAV:   6    -0.137867392185E+04    0.80276E-03   -0.15014E-03   640   0.660E-02    0.287E-01
DAV:   7    -0.137867322346E+04    0.69838E-03   -0.29733E-03   672   0.114E-01    0.160E-01
DAV:   8    -0.137867320831E+04    0.15153E-04   -0.10868E-03   584   0.524E-02
   1 F= -.13786732E+04 E0= -.13786732E+04  d E =-.485915E-13

  free  energy   TOTEN  =     -1378.67320831 eV
  energy  without entropy=    -1378.67320831  energy(sigma->0) =    -1378.67320831
```

With the other k-point the same atoms gave this.

```
   1 F= -.13785604E+04 E0= -.13785604E+04  d E =-.244464E-28
```

Among the native defects, the two relaxed states gave these values.

| State | E_defect − E_perfect (eV) | Far atoms' constant (V) | E_corr (eV) | E_f against the pure elements, at E_F = 0 (eV) |
|---|---|---|---|---|
| Ba-on-Mg antisite at 0 | −23.216 | 0.000 | 0.000 | −1.05 |
| Mg-on-Ba antisite at 0 | 24.299 | 0.000 | 0.000 | 2.13 |

The pair's cell lies −1378.6732 − (−1379.6292) = 0.956 eV from the perfect one, and its largest force ended at 0.024 eV/Å. The relaxation and the second sampling of k took 34 min of wall time on 16 CPU cores. Far apart the two are cheapest at charges 0 and 0, where they cost (−23.216) + (0.000) + (24.299) + (0.000) = 1.083 eV, counting each one's difference and its correction. Their binding energy is 1.083 − (0.956) = 0.13 ± 0.01 eV, where a positive value means that they attract. The error bar covers the k-points, the corrections and the three relaxations, and leaves out strain between images and the functional. An exchange adds and removes nothing, so the pair costs 0.96 eV under any conditions.

## The As-on-Cl antisite with the Cl-on-As antisite

The two sites are 3.95 Å apart in the perfect crystal. VASP printed this energy after each step of the relaxation, in eV, and then these last iterations.

```
   1 F= -.13744737E+04 E0= -.13744737E+04  d E =-.455896E-05
   1 F= -.13756207E+04 E0= -.13756207E+04  d E =-.137562E+04
   2 F= -.13761077E+04 E0= -.13761077E+04  d E =-.137611E+04
   3 F= -.13763176E+04 E0= -.13763176E+04  d E =-.137632E+04
   4 F= -.13765687E+04 E0= -.13765687E+04  d E =-.137657E+04
   5 F= -.13766736E+04 E0= -.13766736E+04  d E =-.137667E+04
   6 F= -.13768015E+04 E0= -.13768015E+04  d E =-.137680E+04
   7 F= -.13769123E+04 E0= -.13769123E+04  d E =-.137691E+04
   8 F= -.13770063E+04 E0= -.13770063E+04  d E =-.137701E+04
   9 F= -.13770880E+04 E0= -.13770880E+04  d E =-.137709E+04
  10 F= -.13771344E+04 E0= -.13771344E+04  d E =-.137713E+04
  11 F= -.13771615E+04 E0= -.13771615E+04  d E =-.137716E+04
  12 F= -.13771801E+04 E0= -.13771801E+04  d E =-.137718E+04
  13 F= -.13771917E+04 E0= -.13771917E+04  d E =-.137719E+04
  14 F= -.13771976E+04 E0= -.13771976E+04  d E =-.137720E+04
  15 F= -.13772010E+04 E0= -.13772010E+04  d E =-.137720E+04
  16 F= -.13772033E+04 E0= -.13772033E+04  d E =-.137720E+04
  17 F= -.13772055E+04 E0= -.13772055E+04  d E =-.137721E+04
  18 F= -.13772066E+04 E0= -.13772066E+04  d E =-.137721E+04
   1 F= -.13772072E+04 E0= -.13772072E+04  d E =-.145178E-36

       N       E                     dE             d eps       ncg     rms          rms(c)
...
DAV:   3    -0.137720746120E+04    0.42599E-01   -0.16951E-01   760   0.656E-01    0.435E-01
DAV:   4    -0.137720770025E+04   -0.23904E-03   -0.50083E-02   752   0.355E-01    0.492E-01
DAV:   5    -0.137720785768E+04   -0.15743E-03   -0.43998E-03   744   0.954E-02    0.322E-01
DAV:   6    -0.137720752458E+04    0.33310E-03   -0.41955E-04   408   0.377E-02    0.180E-01
DAV:   7    -0.137720726429E+04    0.26029E-03   -0.13969E-03   624   0.732E-02    0.123E-01
DAV:   8    -0.137720723822E+04    0.26072E-04   -0.40944E-04   408   0.343E-02
   1 F= -.13772072E+04 E0= -.13772072E+04  d E =-.145178E-36

  free  energy   TOTEN  =     -1377.20723822 eV
  energy  without entropy=    -1377.20723822  energy(sigma->0) =    -1377.20723822
```

With the other k-point the same atoms gave this.

```
   1 F= -.13770752E+04 E0= -.13770752E+04  d E =-.193247E-13
```

Among the native defects, the two relaxed states gave these values.

| State | E_defect − E_perfect (eV) | Far atoms' constant (V) | E_corr (eV) | E_f against the pure elements, at E_F = 0 (eV) |
|---|---|---|---|---|
| As-on-Cl antisite at −1 | −1.699 | −0.027 | 0.115 | 5.20 |
| Cl-on-As antisite at +1 | 4.883 | 0.003 | 0.138 | −1.76 |

The pair's cell lies −1377.2072 − (−1379.6292) = 2.422 eV from the perfect one, and its largest force ended at 0.037 eV/Å. The relaxation and the second sampling of k took 32 min of wall time on 16 CPU cores. Far apart the two are cheapest at charges −1 and +1, where they cost (−1.699) + (0.115) + (4.883) + (0.138) = 3.437 eV, counting each one's difference and its correction. Two such point charges attract by 0.364 eV among their images and by 0.360 eV alone, so +0.004 eV is added to the pair's cell. Their binding energy is 3.437 − (2.426) = 1.01 ± 0.07 eV, where a positive value means that they attract. The error bar covers the k-points, the corrections and the three relaxations, and leaves out strain between images and the functional. An exchange adds and removes nothing, so the pair costs 2.43 eV under any conditions.

At the undoped crystal's Fermi level at 600 K a lone defect can take another charge. In their lowest charges there, the two cost 2.78 eV when Cl-rich and 3.31 eV when Cl-poor, so against those the neutral pair is bound by 0.35 and 0.88 eV. A charged pair wasn't tried, and could bind more.

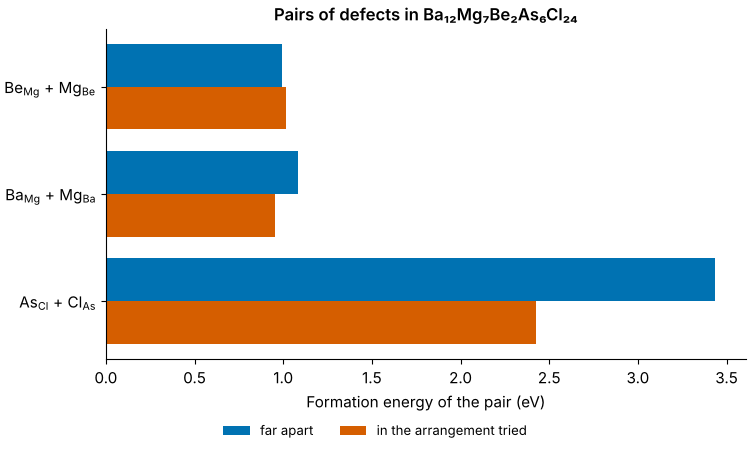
Each neutral pair's formation energy with its two defects far apart, and with the second on the nearest site of its kind to the first one's chosen site, which needn't be the closest pair in the crystal. The difference is their binding energy. A subscript is the site.

One arrangement of each pair was tried: the first defect on its chosen site, and the second on the nearest to that, which needn't be its own best. Another may bind more strongly.
